# Infrared spectrum and reflectivity: Ce3Sc5Al8O24, polymorph F1

The nominal charges in Ce3Sc5Al8O24 are Ce +3, Sc +3, Al +3 and O -2.

The state of this polymorph that was run is S1.

## The lines

A vibration absorbs infrared light if it moves charge. Its dipole p is the sum over the atoms of the Born charge times the mass-weighted eigenvector over the root of the mass. The modes are from r²SCAN+rVV10 with a Hubbard U of 3.66 eV on Ce and the Born charges from HSE06, both in our DFT code. A line's strength, averaged over directions, is 974.88 |p|² in km/mol of cells, with p in e/√amu. For the strongest, at 377 cm⁻¹ (A), that is 974.88 × 2.99778 = 2922.5 km/mol, and the cell holds one formula unit.

The log of the vibrations tells of the spins and the U.

| cm⁻¹ | µm | Symmetry | Strength (km/mol per formula unit) | Share of all (%) | Share along x, y, z (%) | Kinetic energy and motion |
| --- | --- | --- | --- | --- | --- | --- |
| 77.6 | 128.8 | A | 19.4 | 0.1 | 43 57 0 | Ce 71% |
| 91.1 | 109.7 | A | 61.2 | 0.2 | 2 80 18 | Ce 45%, Sc 26%, O 22% |
| 96.4 | 103.7 | A | 30.8 | 0.1 | 7 71 22 | Ce 72% |
| 105.1 | 95.1 | A | 4.97 | 0.0 | 9 20 71 | Ce 52%, O 27% |
| 111.1 | 90.0 | A | 119 | 0.4 | 67 19 14 | Sc 42%, O 35% |
| 117.5 | 85.1 | A | 186 | 0.6 | 52 28 20 | Sc 41%, O 33%, Ce 20% |
| 119.9 | 83.4 | A | 130 | 0.4 | 36 6 58 | Ce 38%, O 27%, Sc 27% |
| 125.4 | 79.8 | A | 63.2 | 0.2 | 13 28 58 | Ce 68%, O 16% |
| 136.1 | 73.5 | A | 0.228 | 0.0 | 34 20 46 | Ce 77% |
| 140.5 | 71.2 | A | 14.3 | 0.0 | 4 80 16 | Ce 56%, Sc 20%, O 17% |
| 145.1 | 68.9 | A | 56.6 | 0.2 | 4 49 47 | O 35%, Sc 30%, Al 19% |
| 154.7 | 64.6 | A | 39.8 | 0.1 | 37 4 59 | Sc 35%, Ce 28%, O 22% |
| 159.2 | 62.8 | A | 249 | 0.7 | 21 79 0 | Sc 40%, O 31%, Ce 18% |
| 164.8 | 60.7 | A | 263 | 0.8 | 22 63 15 | Ce 34%, O 25%, Sc 25% |
| 166.2 | 60.2 | A | 589 | 1.8 | 22 0 78 | O 39%, Ce 24%, Sc 21% |
| 170.3 | 58.7 | A | 86.2 | 0.3 | 0 48 52 | Sc 42%, O 35% |
| 178.9 | 55.9 | A | 141 | 0.4 | 68 20 12 | O 53%, Sc 24%, Al 16% |
| 182.0 | 55.0 | A | 223 | 0.7 | 39 15 46 | O 43%, Al 23%, Sc 19% |
| 194.7 | 51.4 | A | 14.6 | 0.0 | 46 1 53 | O 42%, Al 24%, Sc 23% |
| 203.5 | 49.1 | A | 20.3 | 0.1 | 16 47 37 | O 50%, Al 31% |
| 204.6 | 48.9 | A | 213 | 0.6 | 29 68 3 | O 52%, Al 26% |
| 220.4 | 45.4 | A | 66.8 | 0.2 | 31 11 59 | O 52%, Sc 30%, Al 15% |
| 223.9 | 44.7 | A | 272 | 0.8 | 0 8 92 | O 64%, Sc 19% |
| 226.8 | 44.1 | A | 41.0 | 0.1 | 64 18 17 | Sc 37%, O 35%, Al 27% |
| 235.2 | 42.5 | A | 344 | 1.0 | 32 0 68 | O 54%, Sc 21%, Al 20% |
| 239.6 | 41.7 | A | 288 | 0.9 | 59 12 29 | O 57%, Sc 25% |
| 243.2 | 41.1 | A | 68.0 | 0.2 | 50 7 43 | O 54%, Sc 28% |
| 248.8 | 40.2 | A | 392 | 1.2 | 43 56 1 | O 62%, Al 18%, Sc 16% |
| 254.0 | 39.4 | A | 156 | 0.5 | 32 37 31 | O 55%, Al 22%, Sc 21% |
| 256.5 | 39.0 | A | 16.4 | 0.0 | 26 72 3 | O 55%, Al 26% |
| 268.3 | 37.3 | A | 645 | 1.9 | 54 21 25 | O 48%, Sc 32% |
| 272.0 | 36.8 | A | 180 | 0.5 | 59 0 41 | O 59%, Sc 23%, Al 16% |
| 273.6 | 36.6 | A | 377 | 1.1 | 38 57 4 | O 68% |
| 277.2 | 36.1 | A | 96.8 | 0.3 | 84 3 13 | O 69%, Al 20% |
| 285.1 | 35.1 | A | 64.2 | 0.2 | 18 7 75 | O 62%, Al 19%, Sc 16% |
| 289.1 | 34.6 | A | 24.5 | 0.1 | 47 1 52 | O 65%, Sc 17% |
| 290.0 | 34.5 | A | 39.7 | 0.1 | 17 78 4 | O 60%, Sc 19%, Al 16% |
| 294.0 | 34.0 | A | 108 | 0.3 | 4 13 83 | O 65%, Sc 21% |
| 294.3 | 34.0 | A | 161 | 0.5 | 2 71 28 | O 63%, Sc 17%, Al 15% |
| 298.1 | 33.5 | A | 38.8 | 0.1 | 15 47 38 | O 73% |
| 300.6 | 33.3 | A | 30.6 | 0.1 | 58 10 32 | O 75% |
| 306.1 | 32.7 | A | 44.2 | 0.1 | 22 78 0 | O 71%, Sc 16% |
| 309.3 | 32.3 | A | 81.1 | 0.2 | 22 26 52 | O 68% |
| 313.8 | 31.9 | A | 8.00 | 0.0 | 3 76 21 | O 43%, Sc 33%, Al 22% |
| 318.2 | 31.4 | A | 48.0 | 0.1 | 12 6 82 | O 52%, Al 28%, Sc 19% |
| 321.8 | 31.1 | A | 16.0 | 0.0 | 46 8 46 | O 56%, Sc 23%, Al 19% |
| 326.4 | 30.6 | A | 109 | 0.3 | 33 39 28 | O 79% |
| 329.1 | 30.4 | A | 7.09 | 0.0 | 0 1 99 | O 73% |
| 333.7 | 30.0 | A | 276 | 0.8 | 57 37 6 | O 81% |
| 337.6 | 29.6 | A | 39.5 | 0.1 | 0 1 99 | O 83% |
| 342.5 | 29.2 | A | 10.6 | 0.0 | 55 33 12 | O 52%, Al 25%, Sc 22% |
| 344.9 | 29.0 | A | 17.4 | 0.1 | 12 0 88 | O 77% |
| 349.0 | 28.7 | A | 741 | 2.2 | 39 26 35 | O 75%, Sc 17% |
| 351.9 | 28.4 | A | 98.4 | 0.3 | 37 47 16 | O 84% |
| 357.5 | 28.0 | A | 154 | 0.5 | 75 13 12 | O 72% |
| 361.0 | 27.7 | A | 1440 | 4.3 | 15 51 35 | O 69%, Sc 21% |
| 366.0 | 27.3 | A | 1377 | 4.1 | 0 82 17 | O 71%, Sc 18% |
| 368.2 | 27.2 | A | 46.8 | 0.1 | 2 98 0 | O 74%, Al 16% |
| 370.7 | 27.0 | A | 37.3 | 0.1 | 75 5 19 | O 82% |
| 377.3 | 26.5 | A | 2922 | 8.8 | 1 29 71 | O 74%, Al 17% |
| 382.7 | 26.1 | A | 429 | 1.3 | 4 34 62 | O 86% |
| 397.6 | 25.1 | A | 34.1 | 0.1 | 76 16 8 | O 60%, Al 33% |
| 400.3 | 25.0 | A | 43.0 | 0.1 | 10 15 75 | O 55%, Al 36% |
| 404.4 | 24.7 | A | 70.8 | 0.2 | 45 28 27 | O 83% |
| 410.0 | 24.4 | A | 15.7 | 0.0 | 4 31 64 | O 84% |
| 415.6 | 24.1 | A | 22.1 | 0.1 | 52 27 21 | O 82% |
| 418.8 | 23.9 | A | 116 | 0.3 | 47 7 47 | O 70%, Al 17% |
| 426.0 | 23.5 | A | 2480 | 7.5 | 43 26 31 | O 72%, Al 21% |
| 426.4 | 23.4 | A | 710 | 2.1 | 38 52 10 | O 84% |
| 431.5 | 23.2 | A | 180 | 0.5 | 69 30 0 | O 55%, Al 23%, Sc 21% |
| 436.6 | 22.9 | A | 133 | 0.4 | 45 34 21 | O 65%, Al 22% |
| 439.2 | 22.8 | A | 44.0 | 0.1 | 7 3 90 | O 47%, Sc 30%, Al 22% |
| 452.3 | 22.1 | A | 8.87 | 0.0 | 65 28 8 | O 72%, Al 23% |
| 456.5 | 21.9 | A | 14.4 | 0.0 | 25 19 55 | O 89% |
| 472.1 | 21.2 | A | 32.2 | 0.1 | 12 3 85 | O 68%, Al 16%, Sc 15% |
| 474.0 | 21.1 | A | 53.5 | 0.2 | 45 14 41 | O 55%, Al 27%, Sc 18% |
| 485.5 | 20.6 | A | 868 | 2.6 | 50 2 48 | O 51%, Al 31%, Sc 18% |
| 493.7 | 20.3 | A | 77.1 | 0.2 | 23 36 42 | O 74%, Al 20% |
| 497.5 | 20.1 | A | 204 | 0.6 | 48 1 51 | O 70%, Al 20% |
| 501.1 | 20.0 | A | 4.23 | 0.0 | 10 3 87 | O 77%, Al 17% |
| 509.7 | 19.6 | A | 86.9 | 0.3 | 26 8 66 | O 73%, Al 16% |
| 521.2 | 19.2 | A | 5.52 | 0.0 | 68 29 3 | O 72%, Al 20% |
| 524.0 | 19.1 | A | 18.8 | 0.1 | 2 77 21 | O 75%, Al 17% |
| 529.8 | 18.9 | A | 9.69 | 0.0 | 1 76 22 | O 76%, Al 18% |
| 535.2 | 18.7 | A | 61.6 | 0.2 | 98 0 2 | O 64%, Al 22% |
| 550.1 | 18.2 | A | 692 | 2.1 | 45 0 55 | O 57%, Al 37% |
| 563.9 | 17.7 | A | 267 | 0.8 | 1 28 71 | Al 51%, O 44% |
| 579.1 | 17.3 | A | 9.42 | 0.0 | 6 3 91 | O 55%, Al 41% |
| 584.1 | 17.1 | A | 59.0 | 0.2 | 93 4 4 | O 54%, Al 42% |
| 594.3 | 16.8 | A | 24.0 | 0.1 | 72 28 0 | Al 53%, O 45% |
| 608.6 | 16.4 | A | 18.4 | 0.1 | 75 20 5 | O 62%, Al 34% |
| 615.5 | 16.2 | A | 167 | 0.5 | 61 17 22 | O 52%, Al 45% |
| 634.6 | 15.8 | A | 31.3 | 0.1 | 40 1 59 | O 54%, Al 44% |
| 695.8 | 14.4 | A | 851 | 2.6 | 76 23 0 | O 75%, Al 24%; stretches Al–O |
| 709.5 | 14.1 | A | 558 | 1.7 | 51 22 27 | O 81%, Al 18%; stretches Al–O |
| 718.2 | 13.9 | A | 2904 | 8.7 | 33 53 14 | O 68%, Al 32%; stretches Al–O |
| 723.1 | 13.8 | A | 995 | 3.0 | 36 63 1 | O 69%, Al 30%; stretches Al–O |
| 730.2 | 13.7 | A | 758 | 2.3 | 98 2 0 | O 69%, Al 30%; stretches Al–O |
| 742.1 | 13.5 | A | 167 | 0.5 | 2 5 93 | O 65%, Al 35%; stretches Al–O |
| 744.3 | 13.4 | A | 334 | 1.0 | 83 16 1 | O 67%, Al 33%; stretches Al–O |
| 752.5 | 13.3 | A | 380 | 1.1 | 42 58 0 | O 67%, Al 33%; stretches Al–O |
| 755.2 | 13.2 | A | 65.2 | 0.2 | 1 96 3 | O 73%, Al 27%; stretches Al–O |
| 762.6 | 13.1 | A | 1587 | 4.8 | 15 15 70 | O 76%, Al 24%; stretches Al–O |
| 765.9 | 13.1 | A | 116 | 0.3 | 3 64 33 | O 68%, Al 32%; stretches Al–O |
| 773.8 | 12.9 | A | 47.2 | 0.1 | 1 84 14 | O 72%, Al 28%; stretches Al–O |
| 784.1 | 12.8 | A | 41.1 | 0.1 | 1 99 0 | O 66%, Al 34%; stretches Al–O |
| 791.6 | 12.6 | A | 1173 | 3.5 | 7 46 48 | O 71%, Al 28%; stretches Al–O |
| 797.6 | 12.5 | A | 275 | 0.8 | 24 65 10 | O 76%, Al 23%; stretches Al–O |
| 798.8 | 12.5 | A | 729 | 2.2 | 28 34 38 | O 75%, Al 25%; stretches Al–O |
| 811.1 | 12.3 | A | 1020 | 3.1 | 51 32 17 | O 70%, Al 29%; stretches Al–O |
| 816.0 | 12.3 | A | 96.5 | 0.3 | 7 81 12 | O 74%, Al 25%; stretches Al–O |
| 819.5 | 12.2 | A | 8.51 | 0.0 | 60 21 19 | O 81%, Al 19%; stretches Al–O |
| 822.3 | 12.2 | A | 42.2 | 0.1 | 46 50 4 | O 80%, Al 19%; stretches Al–O |
| 827.8 | 12.1 | A | 59.1 | 0.2 | 47 17 36 | O 79%, Al 20%; stretches Al–O |
| 845.2 | 11.8 | A | 120 | 0.4 | 8 10 82 | O 71%, Al 27%; stretches Al–O |
| 873.9 | 11.4 | A | 206 | 0.6 | 46 44 10 | O 80%, Al 20%; stretches Al–O |
| 883.7 | 11.3 | A | 315 | 0.9 | 2 19 79 | O 77%, Al 22%; stretches Al–O |

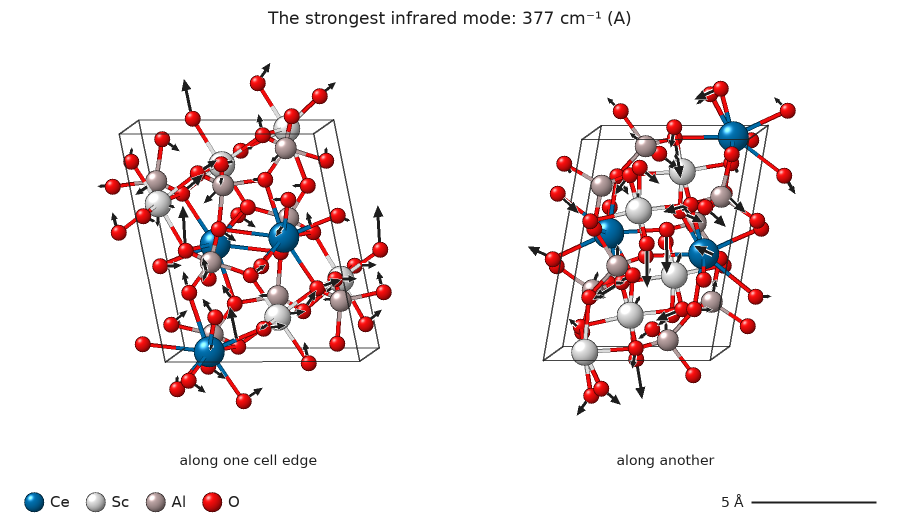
The strongest infrared mode of polymorph F1 of Ce3Sc5Al8O24, at 377 cm⁻¹ (A). Its kinetic energy and motion: O 74%, Al 17%. The arrows give the atoms' displacements, much enlarged and seen along two edges of the cell. Those under 15% of the largest are left out.

## The spectrum

A line's oscillator tensor is S(αβ) = 4π(e²/4πε₀) p(α) p(β)/V, with e²/4πε₀ = 14.400 eV Å and V = 479.97 Å³, times 521.47² to put it in cm⁻². With ε∞, from the permittivity's run, in the last row:

| cm⁻¹ | S xx | yy | zz | yz | xz | xy |
| --- | --- | --- | --- | --- | --- | --- |
| 77.6 | 870 | 1166 | 0 | -24 | -20 | 1008 |
| 91.1 | 125 | 5126 | 1181 | 2461 | 384 | 800 |
| 96.4 | 213 | 2302 | 725 | 1292 | 393 | 701 |
| 105.1 | 46 | 104 | 373 | -197 | -132 | 69 |
| 111.1 | 8371 | 2401 | 1747 | -2048 | -3824 | 4483 |
| 117.5 | 10145 | 5424 | 3957 | -4633 | 6336 | -7418 |
| 119.9 | 4945 | 758 | 7982 | 2459 | -6283 | -1936 |
| 125.4 | 892 | 1866 | 3886 | 2693 | -1862 | -1290 |
| 136.1 | 8 | 5 | 11 | 7 | -10 | -6 |
| 140.5 | 63 | 1196 | 242 | -538 | 123 | -275 |
| 145.1 | 256 | 2920 | 2772 | 2845 | -842 | -864 |
| 154.7 | 1538 | 172 | 2476 | 652 | 1951 | 514 |
| 159.2 | 5420 | 20730 | 44 | -957 | 489 | -10600 |
| 164.8 | 6087 | 17357 | 4197 | 8535 | -5054 | -10279 |
| 166.2 | 13610 | 5 | 48325 | 510 | 25646 | 271 |
| 170.3 | 16 | 4370 | 4674 | 4520 | -269 | -260 |
| 178.9 | 9994 | 3027 | 1758 | -2307 | 4192 | -5500 |
| 182.0 | 9178 | 3555 | 10767 | -6187 | 9941 | -5712 |
| 194.7 | 715 | 15 | 810 | -109 | 761 | -102 |
| 203.5 | 340 | 1008 | 789 | -892 | 518 | -585 |
| 204.6 | 6581 | 15179 | 664 | -3175 | 2091 | -9995 |
| 220.4 | 2162 | 754 | 4111 | 1761 | -2982 | -1277 |
| 223.9 | 101 | 2160 | 26340 | -7543 | -1629 | 467 |
| 226.8 | 2768 | 796 | 752 | -774 | 1443 | -1484 |
| 235.2 | 11643 | 55 | 24432 | 1163 | -16866 | -803 |
| 239.6 | 17847 | 3609 | 8858 | 5654 | -12573 | -8026 |
| 243.2 | 3576 | 466 | 3106 | -1203 | -3333 | 1291 |
| 248.8 | 17560 | 23232 | 439 | 3193 | 2776 | 20198 |
| 254.0 | 5202 | 6112 | 5072 | -5568 | -5137 | 5639 |
| 256.5 | 447 | 1237 | 45 | -237 | -143 | 743 |
| 268.3 | 36316 | 14394 | 17144 | -15709 | -24952 | 22863 |
| 272.0 | 11194 | 34 | 7745 | -511 | -9312 | 615 |
| 273.6 | 15132 | 22721 | 1741 | -6289 | -5132 | 18542 |
| 277.2 | 8580 | 258 | 1346 | 589 | -3398 | -1488 |
| 285.1 | 1197 | 493 | 5060 | 1580 | 2461 | 768 |
| 289.1 | 1215 | 35 | 1332 | 214 | -1272 | -205 |
| 290.0 | 720 | 3277 | 182 | -773 | -362 | 1536 |
| 294.0 | 502 | 1424 | 9428 | 3664 | -2174 | -845 |
| 294.3 | 258 | 12028 | 4684 | 7506 | 1100 | 1763 |
| 298.1 | 594 | 1921 | 1566 | -1734 | 964 | -1068 |
| 300.6 | 1875 | 315 | 1025 | 569 | 1387 | 769 |
| 306.1 | 1032 | 3615 | 1 | -73 | 39 | -1931 |
| 309.3 | 1844 | 2223 | 4463 | 3150 | -2869 | -2024 |
| 313.8 | 26 | 640 | 174 | 334 | 68 | 130 |
| 318.2 | 606 | 321 | 4125 | -1151 | 1581 | -441 |
| 321.8 | 779 | 134 | 772 | -322 | 775 | -324 |
| 326.4 | 3825 | 4430 | 3165 | -3744 | 3479 | -4116 |
| 329.1 | 2 | 5 | 738 | -62 | -40 | 3 |
| 333.7 | 16543 | 10606 | 1833 | -4409 | 5506 | -13246 |
| 337.6 | 0 | 33 | 4124 | 372 | 31 | 3 |
| 342.5 | 617 | 364 | 134 | 221 | 288 | 474 |
| 344.9 | 214 | 2 | 1616 | 49 | 589 | 18 |
| 349.0 | 30345 | 20214 | 27398 | -23533 | 28834 | -24767 |
| 351.9 | 3798 | 4877 | 1670 | -2854 | 2518 | -4304 |
| 357.5 | 12194 | 2156 | 1867 | 2006 | 4771 | 5128 |
| 361.0 | 22143 | 76818 | 52501 | 63506 | 34096 | 41243 |
| 366.0 | 444 | 119358 | 25037 | 54666 | -3333 | -7277 |
| 368.2 | 111 | 4802 | 9 | 213 | 32 | 731 |
| 370.7 | 2960 | 215 | 751 | -402 | 1491 | -797 |
| 377.3 | 1818 | 88259 | 217252 | 138472 | -19872 | -12666 |
| 382.7 | 1625 | 15475 | 28033 | 20828 | -6750 | -5015 |
| 397.6 | 2714 | 570 | 302 | -415 | 906 | -1244 |
| 400.3 | 459 | 656 | 3406 | -1495 | 1250 | -549 |
| 404.4 | 3355 | 2061 | 2034 | -2048 | 2612 | -2630 |
| 410.0 | 74 | 513 | 1059 | -737 | 280 | -195 |
| 415.6 | 1200 | 630 | 493 | -557 | 769 | -870 |
| 418.8 | 5699 | 803 | 5653 | -2131 | 5676 | -2140 |
| 426.0 | 113062 | 67334 | 80436 | -73594 | 95364 | -87252 |
| 426.4 | 28366 | 38635 | 7628 | -17167 | 14710 | -33105 |
| 431.5 | 13152 | 5768 | 14 | 285 | -430 | -8710 |
| 436.6 | 6344 | 4708 | 2928 | -3713 | 4310 | -5466 |
| 439.2 | 303 | 137 | 4183 | -756 | -1126 | 204 |
| 452.3 | 601 | 259 | 72 | -136 | 208 | -395 |
| 456.5 | 386 | 292 | 835 | 494 | -567 | -335 |
| 472.1 | 405 | 87 | 2894 | -503 | -1082 | 188 |
| 474.0 | 2510 | 812 | 2309 | -1369 | -2407 | 1427 |
| 485.5 | 45509 | 1555 | 44267 | -8296 | -44884 | 8411 |
| 493.7 | 1850 | 2881 | 3381 | -3121 | 2501 | -2309 |
| 497.5 | 10237 | 279 | 10977 | 1749 | -10601 | -1689 |
| 501.1 | 43 | 15 | 387 | -77 | -129 | 26 |
| 509.7 | 2331 | 776 | 6028 | -2163 | -3749 | 1345 |
| 521.2 | 395 | 169 | 17 | 53 | 82 | 258 |
| 524.0 | 46 | 1526 | 408 | -789 | -137 | 265 |
| 529.8 | 15 | 777 | 227 | -420 | 58 | -108 |
| 535.2 | 6347 | 0 | 132 | 6 | -916 | -43 |
| 550.1 | 32992 | 26 | 39707 | -1013 | -36194 | 923 |
| 563.9 | 237 | 7761 | 20030 | -12468 | -2177 | 1355 |
| 579.1 | 63 | 26 | 903 | -153 | -238 | 40 |
| 584.1 | 5757 | 231 | 221 | 226 | -1127 | -1153 |
| 594.3 | 1828 | 699 | 0 | 15 | -24 | -1131 |
| 608.6 | 1459 | 383 | 98 | -194 | 378 | -747 |
| 615.5 | 10802 | 3010 | 3795 | -3380 | 6402 | -5702 |
| 634.6 | 1330 | 21 | 1942 | 201 | -1607 | -167 |
| 695.8 | 68365 | 20867 | 303 | -2513 | -4549 | 37770 |
| 709.5 | 29912 | 13169 | 15572 | -14320 | 21582 | -19847 |
| 718.2 | 100671 | 160673 | 44032 | -84111 | -66579 | 127181 |
| 723.1 | 37954 | 65419 | 1212 | -8905 | -6783 | 49829 |
| 730.2 | 78296 | 1391 | 7 | -98 | -735 | 10435 |
| 742.1 | 396 | 835 | 16354 | 3696 | 2546 | 575 |
| 744.3 | 29036 | 5766 | 311 | -1339 | -3004 | 12939 |
| 752.5 | 16776 | 23060 | 171 | -1983 | -1692 | 19669 |
| 755.2 | 100 | 6560 | 194 | -1129 | 139 | -810 |
| 762.6 | 25372 | 25535 | 116018 | 54429 | -54255 | -25453 |
| 765.9 | 364 | 7839 | 4019 | 5613 | 1209 | 1689 |
| 773.8 | 70 | 4174 | 718 | 1731 | -224 | -539 |
| 784.1 | 37 | 4272 | 13 | -233 | 22 | -395 |
| 791.6 | 8206 | 56379 | 58799 | 57576 | 21966 | 21509 |
| 797.6 | 6968 | 18905 | 3002 | -7533 | 4573 | -11478 |
| 798.8 | 21601 | 26050 | 29012 | -27491 | 25034 | -23721 |
| 811.1 | 54957 | 34040 | 18298 | -24957 | 31711 | -43252 |
| 816.0 | 697 | 8252 | 1195 | 3140 | 912 | 2398 |
| 819.5 | 537 | 188 | 169 | -179 | 302 | -318 |
| 822.3 | 2052 | 2217 | 172 | -618 | 595 | -2133 |
| 827.8 | 2927 | 1060 | 2232 | 1538 | 2556 | 1761 |
| 845.2 | 982 | 1268 | 10394 | 3630 | 3195 | 1116 |
| 873.9 | 9957 | 9491 | 2191 | -4560 | 4671 | -9721 |
| 883.7 | 780 | 6139 | 26180 | 12678 | -4519 | -2188 |
| ε∞ | 3.336 | 3.426 | 3.448 | 0.088 | 0.050 | -0.054 |

Each line is a damped oscillator, which adds S/(ω₀² − ω² − iγω) to ε∞. A harmonic calculation gives no γ, so for drawing and tabulating the curves it is set to 3 cm⁻¹ plus 2% of ω₀, which is a setting and not a result. The peaks' heights rest on that, and their areas don't. With the complex index N = √ε, the reflectivity at normal incidence is |(N − 1)/(N + 1)|² and the absorption coefficient is 4πω Im N, with ω in cm⁻¹. Where a line is strong enough for its longitudinal frequency to lie well above it compared with the damping, the real part of the permittivity along its polarisation is negative over much of the range between the two, so light of that polarisation is strongly reflected there (a reststrahlen band), with a peak reflectivity that depends on the assumed damping. The permittivity has off-diagonal entries, which mix the polarisations, so these curves from its diagonal are approximate.

| cm⁻¹ | ε xx (real, imaginary) | ε yy (real, imaginary) | ε zz (real, imaginary) | Reflectivity along x, y, z (%) | Mean absorption (cm⁻¹) |
| --- | --- | --- | --- | --- | --- |
| 10 | 12.41, 0.02 | 13.38, 0.02 | 14.19, 0.02 | 31.1 32.6 33.7 | 0.314 |
| 20 | 12.49, 0.04 | 13.48, 0.04 | 14.28, 0.04 | 31.2 32.7 33.8 | 1.30 |
| 30 | 12.64, 0.06 | 13.66, 0.07 | 14.42, 0.06 | 31.5 33.0 34.0 | 3.08 |
| 40 | 12.87, 0.08 | 13.94, 0.10 | 14.64, 0.08 | 31.8 33.3 34.3 | 5.98 |
| 50 | 13.21, 0.12 | 14.36, 0.15 | 14.95, 0.12 | 32.3 33.9 34.7 | 10.7 |
| 60 | 13.72, 0.18 | 15.05, 0.25 | 15.39, 0.16 | 33.0 34.8 35.3 | 19.4 |
| 70 | 14.66, 0.41 | 16.44, 0.60 | 16.03, 0.24 | 34.3 36.5 36.0 | 46.1 |
| 80 | 13.64, 1.50 | 15.77, 2.40 | 17.08, 0.42 | 33.1 36.1 37.3 | 186 |
| 90 | 15.99, 0.93 | 20.53, 10.72 | 18.93, 2.85 | 36.0 44.2 39.6 | 599 |
| 100 | 18.69, 1.63 | 11.08, 3.08 | 18.08, 1.63 | 39.1 30.1 38.5 | 351 |
| 110 | 24.92, 14.97 | 16.87, 5.35 | 22.37, 4.87 | 48.6 38.4 43.0 | 1196 |
| 120 | 1.42, 17.81 | 9.42, 7.15 | 14.32, 17.53 | 50.5 32.6 46.7 | 3018 |
| 130 | 6.54, 2.23 | 12.07, 2.06 | 11.26, 3.37 | 20.8 31.0 30.5 | 666 |
| 140 | 11.45, 1.39 | 16.93, 3.62 | 18.03, 2.74 | 29.8 37.8 38.6 | 565 |
| 150 | 15.79, 2.45 | 19.18, 4.41 | 21.32, 4.14 | 36.1 40.2 42.0 | 788 |
| 160 | 17.67, 10.79 | 14.51, 25.82 | 32.92, 12.49 | 42.5 53.0 51.2 | 3385 |
| 170 | 4.22, 9.29 | 0.15, 10.92 | -9.69, 25.52 | 35.2 43.4 65.3 | 5947 |
| 180 | 6.90, 14.71 | 5.22, 6.52 | 4.20, 11.40 | 43.4 28.5 39.4 | 4077 |
| 190 | 4.65, 3.01 | 7.52, 2.14 | 3.77, 3.24 | 18.3 22.9 17.6 | 1456 |
| 200 | 9.71, 3.19 | 13.29, 5.17 | 9.13, 2.36 | 28.0 34.6 26.3 | 1330 |
| 210 | 8.41, 2.68 | 4.95, 4.11 | 13.38, 2.77 | 25.2 21.8 33.2 | 1490 |
| 220 | 12.69, 3.50 | 9.77, 2.56 | 20.36, 11.91 | 32.7 27.6 44.8 | 1993 |
| 230 | 16.32, 6.07 | 11.29, 2.29 | 9.82, 11.12 | 38.3 29.9 38.6 | 2565 |
| 240 | 10.26, 15.82 | 14.99, 5.20 | 0.69, 12.71 | 44.5 36.4 45.2 | 5216 |
| 250 | 5.75, 13.06 | 9.68, 13.79 | 5.19, 4.64 | 41.4 42.0 23.5 | 5130 |
| 260 | 10.54, 7.41 | 9.62, 5.38 | 8.82, 4.14 | 34.0 30.3 27.6 | 2830 |
| 270 | 4.39, 23.86 | 10.71, 12.69 | 6.95, 11.31 | 53.9 40.9 38.4 | 7517 |
| 280 | -6.21, 8.48 | 4.40, 5.40 | 6.49, 4.54 | 59.4 25.1 24.9 | 5711 |
| 290 | -0.37, 3.51 | 9.76, 5.99 | 9.14, 5.99 | 28.6 31.3 30.6 | 3961 |
| 300 | 2.68, 2.69 | 7.01, 4.77 | 6.52, 4.57 | 14.3 26.0 24.9 | 3082 |
| 310 | 4.49, 2.36 | 9.33, 3.61 | 9.59, 3.79 | 16.3 27.8 28.4 | 2234 |
| 320 | 7.26, 2.56 | 13.06, 3.00 | 11.74, 3.86 | 22.8 32.9 31.6 | 1926 |
| 330 | 9.15, 5.58 | 16.28, 5.50 | 14.62, 4.17 | 30.0 37.9 35.4 | 2899 |
| 340 | 7.98, 5.52 | 19.36, 6.36 | 18.92, 6.29 | 28.6 41.1 40.7 | 3354 |
| 350 | 6.10, 12.50 | 25.01, 15.37 | 20.49, 14.34 | 40.4 48.9 46.3 | 7262 |
| 360 | 1.27, 11.23 | 28.07, 38.51 | 23.35, 24.07 | 42.1 59.6 52.8 | 11499 |
| 370 | 0.41, 4.21 | -9.53, 34.87 | 22.09, 28.46 | 26.4 67.2 54.9 | 13642 |
| 380 | 3.18, 2.55 | -18.62, 26.79 | -20.46, 51.46 | 14.3 72.8 74.2 | 18925 |
| 390 | 5.83, 2.05 | -13.75, 7.65 | -20.18, 12.26 | 18.9 78.7 80.8 | 14600 |
| 400 | 8.44, 3.20 | -5.63, 4.41 | -9.07, 6.20 | 25.8 64.7 71.9 | 10448 |
| 410 | 12.10, 4.91 | 0.00, 4.60 | -2.59, 5.29 | 32.9 29.7 45.7 | 7333 |
| 420 | 17.74, 16.09 | 6.35, 11.77 | 3.13, 11.42 | 46.4 39.2 40.2 | 10070 |
| 430 | -9.64, 23.41 | -12.71, 17.22 | -11.86, 14.01 | 64.9 68.6 68.6 | 21970 |
| 440 | -8.55, 6.56 | -10.80, 4.87 | -8.85, 4.83 | 69.6 79.7 75.2 | 17602 |
| 450 | -3.56, 2.70 | -6.82, 1.99 | -5.14, 2.26 | 60.4 83.0 74.3 | 13117 |
| 460 | -0.52, 1.87 | -4.50, 1.19 | -2.34, 1.86 | 27.1 82.0 55.6 | 9405 |
| 470 | 2.11, 2.35 | -2.88, 0.93 | 0.18, 2.69 | 12.3 76.3 21.3 | 7015 |
| 480 | 4.08, 5.33 | -1.80, 0.87 | 1.93, 5.46 | 24.8 65.1 26.7 | 7871 |
| 490 | -1.77, 6.38 | -1.10, 1.01 | -3.50, 6.61 | 42.0 47.5 50.1 | 11350 |
| 500 | -1.72, 3.31 | -0.77, 0.75 | -3.61, 3.76 | 40.5 45.3 55.3 | 9863 |
| 510 | -0.29, 1.69 | -0.08, 0.59 | -2.40, 2.32 | 23.3 22.2 52.0 | 6997 |
| 520 | 1.09, 1.18 | 0.50, 0.59 | -1.13, 1.32 | 5.7 5.2 42.6 | 4516 |
| 530 | 2.41, 1.55 | 0.78, 0.56 | 0.40, 1.29 | 8.7 2.5 11.4 | 3257 |
| 540 | 2.95, 2.38 | 1.28, 0.40 | 2.12, 2.31 | 13.2 1.1 12.1 | 3477 |
| 550 | 1.67, 4.81 | 1.84, 0.47 | 0.70, 6.02 | 24.7 2.9 31.5 | 7178 |
| 560 | 0.23, 1.88 | 2.25, 0.99 | -1.26, 3.94 | 16.8 6.0 36.4 | 6756 |
| 570 | 1.49, 0.98 | 1.74, 0.80 | -2.27, 2.29 | 4.2 3.8 50.6 | 5582 |
| 580 | 2.38, 1.13 | 2.22, 0.44 | -1.16, 1.04 | 6.9 4.3 48.3 | 4055 |
| 590 | 2.48, 1.09 | 2.67, 0.40 | -0.30, 0.62 | 7.0 6.1 31.2 | 2873 |
| 600 | 3.06, 0.91 | 3.04, 0.41 | 0.42, 0.50 | 8.5 7.6 6.0 | 1805 |
| 610 | 3.63, 1.37 | 3.43, 0.55 | 0.98, 0.63 | 11.5 9.3 2.2 | 2060 |
| 620 | 3.11, 1.35 | 3.53, 0.56 | 1.08, 0.64 | 9.8 9.6 2.1 | 2124 |
| 630 | 3.72, 0.81 | 3.97, 0.42 | 1.51, 0.52 | 10.7 11.1 2.0 | 1382 |
| 640 | 4.35, 0.72 | 4.48, 0.44 | 1.77, 0.45 | 12.8 13.0 2.6 | 1187 |
| 650 | 5.14, 0.73 | 5.06, 0.52 | 2.20, 0.36 | 15.3 14.9 4.1 | 1078 |
| 660 | 6.07, 0.91 | 5.75, 0.67 | 2.66, 0.37 | 18.2 17.1 6.0 | 1204 |
| 670 | 7.28, 1.33 | 6.63, 0.94 | 3.15, 0.43 | 21.6 19.7 8.0 | 1538 |
| 680 | 8.99, 2.40 | 7.86, 1.51 | 3.72, 0.56 | 26.0 23.0 10.3 | 2306 |
| 690 | 10.70, 5.78 | 9.43, 3.07 | 4.45, 0.86 | 32.1 27.4 13.2 | 4484 |
| 700 | 7.77, 8.39 | 10.15, 5.24 | 5.39, 1.66 | 33.5 30.8 17.1 | 7338 |
| 710 | 8.40, 10.52 | 11.93, 10.36 | 5.56, 3.69 | 37.3 38.6 21.6 | 11088 |
| 720 | 3.23, 15.20 | 2.33, 18.13 | 3.18, 4.71 | 45.9 50.0 22.7 | 19371 |
| 730 | -2.85, 12.53 | -4.46, 8.88 | 3.19, 2.77 | 51.2 53.5 15.1 | 18974 |
| 740 | -3.76, 7.49 | -1.45, 4.80 | 4.52, 3.28 | 51.1 38.5 18.8 | 15469 |
| 750 | -3.27, 5.67 | 0.33, 5.01 | 5.46, 4.38 | 49.4 29.6 23.1 | 14533 |
| 760 | -2.77, 4.45 | 0.00, 5.20 | 4.43, 8.98 | 47.5 31.6 34.4 | 16823 |
| 770 | -2.43, 2.85 | -0.16, 4.10 | -1.07, 6.48 | 49.1 29.0 39.1 | 16677 |
| 780 | -0.78, 2.14 | 1.50, 4.08 | 0.63, 4.26 | 30.8 22.0 25.6 | 12365 |
| 790 | 0.49, 2.98 | 1.41, 6.86 | 0.83, 6.29 | 20.5 32.2 31.9 | 14743 |
| 800 | 0.01, 4.24 | -2.05, 6.67 | -2.13, 5.45 | 28.5 43.5 43.0 | 18683 |
| 810 | -1.39, 4.90 | -2.90, 5.00 | -2.36, 3.42 | 38.2 47.7 46.2 | 19298 |
| 820 | -2.89, 2.87 | -3.49, 2.98 | -1.98, 1.95 | 53.4 58.1 49.9 | 18612 |
| 830 | -2.23, 1.48 | -2.61, 1.52 | -1.11, 1.27 | 59.1 63.1 42.9 | 15393 |
| 840 | -1.47, 0.87 | -1.69, 0.95 | -0.45, 1.19 | 59.2 61.3 27.9 | 12437 |
| 850 | -0.87, 0.64 | -1.03, 0.72 | -0.36, 1.06 | 52.7 54.1 26.4 | 10382 |
| 860 | -0.37, 0.58 | -0.46, 0.66 | 0.12, 0.77 | 35.7 36.9 14.1 | 7560 |
| 870 | -0.10, 0.79 | -0.11, 0.91 | 0.63, 0.96 | 20.6 20.4 6.5 | 6894 |
| 880 | -0.25, 0.67 | -0.27, 0.94 | 0.59, 1.61 | 28.0 24.9 11.7 | 8254 |
| 890 | -0.06, 0.38 | -0.27, 0.60 | -0.27, 1.26 | 26.4 30.7 23.1 | 7593 |
| 900 | 0.20, 0.25 | 0.00, 0.34 | -0.06, 0.58 | 12.8 23.7 21.7 | 4609 |
| 910 | 0.42, 0.18 | 0.27, 0.23 | 0.27, 0.33 | 4.8 9.8 9.4 | 2402 |
| 920 | 0.60, 0.15 | 0.48, 0.18 | 0.53, 0.23 | 1.8 3.5 2.9 | 1450 |
| 930 | 0.76, 0.13 | 0.66, 0.15 | 0.74, 0.17 | 0.6 1.3 0.8 | 1022 |
| 940 | 0.89, 0.11 | 0.81, 0.13 | 0.90, 0.14 | 0.2 0.4 0.2 | 787 |
| 950 | 1.01, 0.10 | 0.95, 0.11 | 1.04, 0.11 | 0.1 0.1 0.1 | 638 |
| 960 | 1.12, 0.09 | 1.07, 0.10 | 1.16, 0.10 | 0.1 0.1 0.2 | 535 |
| 970 | 1.22, 0.08 | 1.17, 0.09 | 1.27, 0.09 | 0.3 0.2 0.4 | 459 |
| 980 | 1.31, 0.07 | 1.27, 0.08 | 1.37, 0.08 | 0.5 0.4 0.6 | 402 |
| 990 | 1.39, 0.06 | 1.36, 0.07 | 1.45, 0.07 | 0.7 0.6 0.9 | 356 |
| 1000 | 1.46, 0.06 | 1.44, 0.06 | 1.53, 0.06 | 0.9 0.8 1.1 | 319 |
| 1010 | 1.53, 0.05 | 1.52, 0.06 | 1.60, 0.06 | 1.1 1.1 1.4 | 289 |
| 1020 | 1.59, 0.05 | 1.58, 0.05 | 1.67, 0.05 | 1.4 1.3 1.6 | 263 |
| 1030 | 1.65, 0.05 | 1.65, 0.05 | 1.73, 0.05 | 1.6 1.6 1.9 | 241 |
| 1040 | 1.71, 0.04 | 1.71, 0.05 | 1.79, 0.04 | 1.8 1.8 2.1 | 223 |
| 1050 | 1.76, 0.04 | 1.77, 0.04 | 1.84, 0.04 | 2.0 2.0 2.3 | 206 |

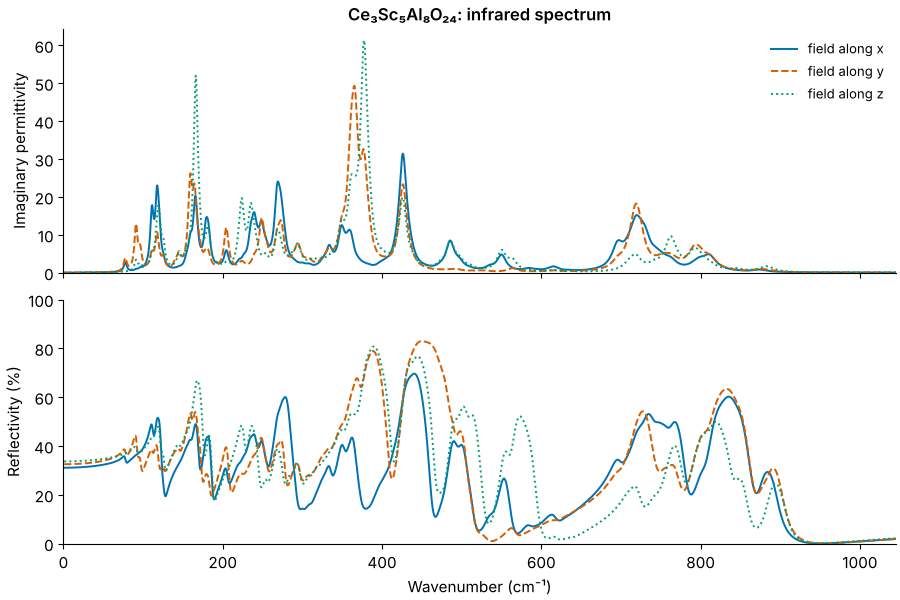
The imaginary permittivity (top) and the reflectivity at normal incidence (bottom) of polymorph F1 of Ce3Sc5Al8O24, for light polarised along each Cartesian axis. Each line has an assumed width of 3 cm⁻¹ plus 2% of its frequency.

Without damping, the widest bands of negative permittivity are 828–863 cm⁻¹ along x; 426–473 cm⁻¹ along y; 426–466 cm⁻¹ along z.

## Error bars

The whole strength is 33248 ± 1 km/mol per formula unit. Worked out again, it changes by 0.7 with the field's response from the other k-mesh.

The error bars are numerical, and rounded up. They leave out the functional's own error, which is usually the larger, and all effects of temperature.

## Limits

Widths are assumed. Overtones, combinations, free carriers and the shifts that a powder's grains cause are left out.
